# Fermi surface and conduction: Os5Pd3, polymorph S1

The bands are VASP's, in r²SCAN, with a Hubbard U where the polymorph has one.

Os5Pd3 is treated as an alloy, with no charges.

## Fermi surface and conduction of Os5Pd3 (S1)

The values are those of state S1, which stands for the polymorph.

The cell, in Å, is the one relaxed in r²SCAN+rVV10, with 16 atoms. Tensors are in its Cartesian frame.

```
   -2.7360     0.0000     0.0000
    1.3680    -2.3694     0.0000
    1.3680     0.7898    35.1388
```

The density was found in r²SCAN without spin polarisation or U, in VASP, with plane waves to 500 eV on a 13×13×13 mesh. The levels were then calculated on a 28×28×28 mesh, at 2045 distinct points, and BoltzTraP2's Fourier series carried them to a 225×225×15 one. The series was made smooth as if the cell were 22 Å long, since the dispersion along a longer one would fade between the calculated points. All that took 6022 s on 60 CPUs (AMD EPYC). These are the levels of the 8 bands that come nearest to the Fermi level, in eV from VASP's value of it, at the 120 points where one is nearest.

| k | Band 127 | Band 128 | Band 129 | Band 130 | Band 131 | Band 137 | Band 138 | Band 139 |
| --- | --- | --- | --- | --- | --- | --- | --- | --- |
| (0.286, 0, 0) | −1.135 | −1.036 | −0.975 | −0.903 | −0.751 | −0.189 | −0.126 | 0.000 |
| (0.464, 0.071, 0) | 0.000 | 0.081 | 0.280 | 0.616 | 0.693 | 2.194 | 2.236 | 2.307 |
| (0, 0.143, 0) | −2.009 | −1.975 | −1.945 | −1.721 | −1.711 | −1.113 | −0.991 | −0.963 |
| (−0.179, 0.214, 0) | −1.808 | −1.766 | −1.673 | −1.585 | −1.506 | −0.907 | −0.844 | −0.769 |
| (−0.286, 0.321, 0) | −0.953 | −0.884 | −0.762 | −0.656 | −0.585 | 0.000 | 0.119 | 0.188 |
| (0.071, 0.393, 0) | −0.150 | 0.000 | 0.158 | 0.242 | 0.317 | 1.788 | 1.803 | 1.886 |
| (−0.393, 0.464, 0) | −0.149 | 0.000 | 0.162 | 0.238 | 0.318 | 1.788 | 1.802 | 1.886 |
| (0.286, 0, 0.036) | −1.134 | −1.036 | −0.977 | −0.900 | −0.755 | −0.193 | −0.129 | 0.000 |
| (0.464, 0.071, 0.036) | 0.000 | 0.081 | 0.280 | 0.615 | 0.693 | 2.194 | 2.236 | 2.307 |
| (0.071, 0.393, 0.036) | −0.151 | 0.000 | 0.156 | 0.244 | 0.317 | 1.788 | 1.804 | 1.886 |
| (−0.464, 0.393, 0.036) | −0.150 | 0.000 | 0.160 | 0.240 | 0.317 | 1.788 | 1.802 | 1.886 |
| (−0.357, 0.393, 0.036) | −0.385 | −0.358 | −0.220 | −0.073 | 0.000 | 1.083 | 1.149 | 1.179 |
| (0.321, 0.5, 0.036) | −0.331 | −0.205 | −0.057 | 0.000 | 0.157 | 1.522 | 1.680 | 2.052 |
| (0.464, 0.071, 0.071) | 0.000 | 0.081 | 0.280 | 0.614 | 0.693 | 2.194 | 2.236 | 2.307 |
| (0.5, 0.321, 0.071) | −0.334 | −0.202 | −0.055 | 0.000 | 0.153 | 1.521 | 1.679 | 2.053 |
| (0.429, 0.393, 0.071) | −0.261 | −0.139 | 0.000 | 0.022 | 0.102 | 1.589 | 1.682 | 1.956 |
| (0.393, 0.429, 0.071) | −0.261 | −0.138 | 0.000 | 0.021 | 0.103 | 1.589 | 1.682 | 1.956 |
| (0.321, 0.5, 0.071) | −0.333 | −0.204 | −0.056 | 0.000 | 0.155 | 1.521 | 1.680 | 2.052 |
| (0.464, 0.071, 0.107) | 0.000 | 0.082 | 0.280 | 0.612 | 0.692 | 2.194 | 2.236 | 2.307 |
| (0.214, 0.107, 0.143) | −1.094 | −1.003 | −0.940 | −0.896 | −0.828 | −0.168 | 0.000 | 0.140 |
| (0, 0.286, 0.179) | −1.103 | −1.036 | −1.019 | −0.837 | −0.778 | −0.161 | −0.135 | −0.057 |
| (0.143, 0, 0.214) | −2.022 | −1.951 | −1.932 | −1.715 | −1.713 | −1.236 | −0.930 | −0.763 |
| (0.179, 0.107, 0.214) | −1.363 | −1.295 | −1.263 | −1.222 | −1.160 | −0.460 | −0.360 | −0.189 |
| (0.214, 0.107, 0.214) | −1.076 | −1.012 | −0.941 | −0.895 | −0.829 | −0.170 | 0.000 | 0.148 |
| (0.143, 0.036, 0.25) | −1.992 | −1.900 | −1.837 | −1.738 | −1.682 | −1.177 | −0.907 | −0.742 |
| (0, 0.179, 0.25) | −1.944 | −1.881 | −1.833 | −1.750 | −1.523 | −1.027 | −0.985 | −0.810 |
| (0.036, 0.107, 0.286) | −2.046 | −1.974 | −1.839 | −1.749 | −1.643 | −1.093 | −1.030 | −0.967 |
| (0.179, 0.143, 0.286) | −1.131 | −1.090 | −1.065 | −0.996 | −0.850 | −0.175 | 0.000 | 0.155 |
| (0, 0.179, 0.286) | −1.945 | −1.878 | −1.829 | −1.756 | −1.538 | −1.048 | −0.976 | −0.785 |
| (0.107, 0.036, 0.321) | −2.053 | −1.955 | −1.845 | −1.732 | −1.658 | −1.186 | −0.956 | −0.824 |
| (0.036, 0.107, 0.321) | −2.048 | −1.970 | −1.840 | −1.746 | −1.643 | −1.108 | −1.021 | −0.946 |
| (0.179, 0.143, 0.321) | −1.125 | −1.093 | −1.066 | −0.996 | −0.851 | −0.176 | 0.000 | 0.156 |
| (0, 0.179, 0.321) | −1.949 | −1.872 | −1.824 | −1.762 | −1.552 | −1.068 | −0.966 | −0.759 |
| (0.107, 0.036, 0.357) | −2.052 | −1.956 | −1.845 | −1.732 | −1.654 | −1.177 | −0.967 | −0.840 |
| (0.25, 0.036, 0.357) | −1.224 | −1.179 | −1.097 | −0.980 | −0.849 | −0.343 | −0.240 | −0.138 |
| (0.036, 0.107, 0.357) | −2.049 | −1.966 | −1.842 | −1.743 | −1.644 | −1.123 | −1.011 | −0.924 |
| (0.107, 0.036, 0.393) | −2.051 | −1.957 | −1.844 | −1.734 | −1.651 | −1.166 | −0.978 | −0.859 |
| (0.036, 0.107, 0.393) | −2.050 | −1.962 | −1.843 | −1.740 | −1.645 | −1.138 | −1.000 | −0.902 |
| (0.107, 0.036, 0.429) | −2.050 | −1.959 | −1.844 | −1.737 | −1.648 | −1.153 | −0.989 | −0.880 |
| (0.286, 0.036, 0) | −0.955 | −0.889 | −0.749 | −0.700 | −0.550 | −0.001 | 0.104 | 0.219 |
| (0.393, 0.214, 0) | −0.330 | −0.254 | −0.108 | −0.052 | −0.001 | 1.489 | 1.631 | 1.876 |
| (0.179, 0.393, 0) | −0.259 | −0.140 | 0.001 | 0.026 | 0.101 | 1.589 | 1.682 | 1.956 |
| (0.179, 0.429, 0) | −0.261 | −0.139 | 0.001 | 0.019 | 0.106 | 1.589 | 1.682 | 1.956 |
| (0, 0.464, 0) | 0.109 | 0.187 | 0.371 | 0.686 | 0.890 | 2.028 | 2.126 | 2.181 |
| (0.179, 0.5, 0) | −0.329 | −0.206 | −0.059 | 0.001 | 0.159 | 1.522 | 1.680 | 2.052 |
| (−0.286, 0, 0.036) | −1.134 | −1.036 | −0.975 | −0.904 | −0.747 | −0.185 | −0.124 | −0.003 |
| (−0.321, 0.036, 0.036) | −0.957 | −0.890 | −0.750 | −0.696 | −0.552 | 0.001 | 0.103 | 0.214 |
| (0, 0.143, 0.036) | −2.006 | −1.974 | −1.946 | −1.723 | −1.710 | −1.093 | −1.007 | −0.980 |
| (−0.143, 0.143, 0.036) | −2.014 | −1.974 | −1.944 | −1.718 | −1.713 | −1.134 | −0.976 | −0.944 |
| (0.071, 0.179, 0.036) | −1.576 | −1.541 | −1.488 | −1.416 | −1.375 | −0.735 | −0.562 | −0.521 |
| (0.393, 0.214, 0.036) | −0.330 | −0.254 | −0.108 | −0.052 | −0.001 | 1.489 | 1.631 | 1.876 |
| (0.5, 0.321, 0.036) | −0.335 | −0.201 | −0.054 | 0.001 | 0.152 | 1.521 | 1.679 | 2.053 |
| (0.429, 0.393, 0.036) | −0.260 | −0.139 | 0.001 | 0.024 | 0.101 | 1.589 | 1.682 | 1.956 |
| (0.393, 0.429, 0.036) | −0.262 | −0.139 | 0.001 | 0.020 | 0.104 | 1.589 | 1.682 | 1.956 |
| (0, 0.464, 0.036) | 0.109 | 0.186 | 0.371 | 0.679 | 0.895 | 2.029 | 2.124 | 2.182 |
| (−0.464, 0.464, 0.036) | 0.109 | 0.187 | 0.370 | 0.694 | 0.885 | 2.028 | 2.129 | 2.181 |
| (−0.393, 0.464, 0.036) | −0.148 | −0.001 | 0.164 | 0.237 | 0.319 | 1.789 | 1.802 | 1.886 |
| (0.286, 0, 0.071) | −1.133 | −1.036 | −0.980 | −0.895 | −0.759 | −0.195 | −0.132 | 0.001 |
| (0.036, 0.143, 0.071) | −2.013 | −1.904 | −1.846 | −1.764 | −1.607 | −0.999 | −0.990 | −0.965 |
| (0.071, 0.393, 0.071) | −0.152 | −0.001 | 0.155 | 0.246 | 0.318 | 1.788 | 1.805 | 1.886 |
| (0, 0.464, 0.071) | 0.109 | 0.185 | 0.371 | 0.673 | 0.901 | 2.028 | 2.123 | 2.181 |
| (−0.464, 0.464, 0.071) | 0.109 | 0.188 | 0.369 | 0.702 | 0.882 | 2.028 | 2.132 | 2.181 |
| (−0.393, 0.464, 0.071) | −0.147 | −0.001 | 0.166 | 0.235 | 0.321 | 1.789 | 1.802 | 1.885 |
| (0.357, 0.036, 0.107) | −0.377 | −0.365 | −0.219 | −0.081 | −0.001 | 1.083 | 1.154 | 1.178 |
| (0.214, 0.107, 0.107) | −1.104 | −1.000 | −0.939 | −0.897 | −0.828 | −0.168 | 0.001 | 0.136 |
| (0.036, 0.143, 0.107) | −2.017 | −1.900 | −1.847 | −1.766 | −1.603 | −1.009 | −0.984 | −0.970 |
| (0.071, 0.393, 0.107) | −0.152 | −0.001 | 0.154 | 0.248 | 0.319 | 1.788 | 1.807 | 1.887 |
| (−0.464, 0.464, 0.107) | 0.109 | 0.189 | 0.368 | 0.710 | 0.880 | 2.028 | 2.136 | 2.181 |
| (0.464, 0.071, 0.143) | 0.001 | 0.082 | 0.281 | 0.610 | 0.692 | 2.194 | 2.236 | 2.307 |
| (0, 0.286, 0.143) | −1.104 | −1.036 | −1.017 | −0.844 | −0.770 | −0.154 | −0.132 | −0.069 |
| (−0.464, 0.464, 0.143) | 0.109 | 0.190 | 0.367 | 0.717 | 0.879 | 2.028 | 2.140 | 2.181 |
| (0.143, 0, 0.179) | −2.023 | −1.949 | −1.937 | −1.716 | −1.710 | −1.232 | −0.924 | −0.782 |
| (−0.464, 0, 0.179) | 0.110 | 0.193 | 0.361 | 0.736 | 0.890 | 2.028 | 2.157 | 2.181 |
| (0.214, 0.071, 0.179) | −1.309 | −1.246 | −1.160 | −1.082 | −1.007 | −0.450 | −0.315 | −0.184 |
| (0.214, 0.107, 0.179) | −1.085 | −1.007 | −0.941 | −0.895 | −0.829 | −0.169 | −0.001 | 0.144 |
| (−0.464, 0.464, 0.179) | 0.109 | 0.191 | 0.365 | 0.724 | 0.880 | 2.028 | 2.145 | 2.181 |
| (−0.464, 0, 0.214) | 0.110 | 0.192 | 0.362 | 0.733 | 0.886 | 2.028 | 2.153 | 2.181 |
| (0.143, 0.036, 0.214) | −1.989 | −1.904 | −1.836 | −1.731 | −1.689 | −1.176 | −0.899 | −0.748 |
| (0.036, 0.107, 0.214) | −2.041 | −1.983 | −1.837 | −1.755 | −1.642 | −1.067 | −1.038 | −1.007 |
| (0, 0.179, 0.214) | −1.946 | −1.881 | −1.837 | −1.746 | −1.508 | −1.006 | −0.994 | −0.836 |
| (0, 0.286, 0.214) | −1.102 | −1.036 | −1.020 | −0.831 | −0.787 | −0.167 | −0.139 | −0.043 |
| (−0.464, 0.464, 0.214) | 0.110 | 0.192 | 0.364 | 0.729 | 0.882 | 2.028 | 2.149 | 2.181 |
| (0.143, 0, 0.25) | −2.021 | −1.953 | −1.929 | −1.716 | −1.714 | −1.238 | −0.939 | −0.749 |
| (0.036, 0.107, 0.25) | −2.044 | −1.978 | −1.838 | −1.752 | −1.642 | −1.078 | −1.036 | −0.988 |
| (0.179, 0.143, 0.25) | −1.138 | −1.085 | −1.065 | −0.995 | −0.850 | −0.175 | 0.001 | 0.152 |
| (0.107, 0.036, 0.286) | −2.054 | −1.954 | −1.846 | −1.732 | −1.660 | −1.193 | −0.946 | −0.816 |
| (0, 0.179, 0.357) | −1.944 | −1.864 | −1.820 | −1.768 | −1.566 | −1.088 | −0.955 | −0.734 |
| (0.464, 0, 0) | 0.112 | 0.192 | 0.358 | 0.722 | 0.917 | 2.028 | 2.160 | 2.181 |
| (0.036, 0.286, 0) | −0.951 | −0.883 | −0.763 | −0.650 | −0.592 | −0.002 | 0.124 | 0.186 |
| (0.036, 0.464, 0) | 0.112 | 0.151 | 0.349 | 0.748 | 0.884 | 2.181 | 2.300 | 2.355 |
| (0.036, 0.5, 0) | 0.113 | 0.151 | 0.350 | 0.749 | 0.883 | 2.180 | 2.302 | 2.355 |
| (0.464, 0, 0.036) | 0.112 | 0.191 | 0.359 | 0.715 | 0.923 | 2.028 | 2.158 | 2.181 |
| (−0.464, 0, 0.036) | 0.112 | 0.192 | 0.358 | 0.728 | 0.912 | 2.028 | 2.161 | 2.181 |
| (0.036, 0.143, 0.036) | −2.008 | −1.908 | −1.845 | −1.762 | −1.612 | −1.015 | −0.984 | −0.945 |
| (−0.143, 0.25, 0.036) | −1.601 | −1.564 | −1.548 | −1.503 | −1.444 | −0.682 | −0.550 | −0.520 |
| (−0.286, 0.321, 0.036) | −0.954 | −0.886 | −0.760 | −0.663 | −0.579 | 0.002 | 0.114 | 0.190 |
| (0.179, 0.393, 0.036) | −0.258 | −0.142 | 0.002 | 0.028 | 0.100 | 1.589 | 1.682 | 1.956 |
| (0.179, 0.429, 0.036) | −0.261 | −0.140 | 0.002 | 0.019 | 0.107 | 1.589 | 1.682 | 1.956 |
| (0.179, 0.5, 0.036) | −0.325 | −0.208 | −0.061 | 0.002 | 0.161 | 1.522 | 1.680 | 2.051 |
| (0.464, 0, 0.071) | 0.112 | 0.190 | 0.360 | 0.707 | 0.927 | 2.028 | 2.155 | 2.181 |
| (−0.464, 0, 0.071) | 0.111 | 0.193 | 0.359 | 0.733 | 0.906 | 2.028 | 2.162 | 2.181 |
| (−0.286, 0, 0.071) | −1.133 | −1.036 | −0.977 | −0.903 | −0.744 | −0.180 | −0.122 | −0.019 |
| (−0.143, 0, 0.071) | −2.018 | −1.971 | −1.944 | −1.714 | −1.714 | −1.154 | −0.962 | −0.925 |
| (0.357, 0.036, 0.071) | −0.379 | −0.365 | −0.219 | −0.078 | 0.002 | 1.082 | 1.152 | 1.178 |
| (−0.214, 0.071, 0.071) | −1.835 | −1.757 | −1.722 | −1.677 | −1.549 | −0.962 | −0.812 | −0.737 |
| (0.393, 0.214, 0.071) | −0.330 | −0.253 | −0.109 | −0.052 | −0.002 | 1.489 | 1.631 | 1.876 |
| (−0.179, 0.25, 0.071) | −1.580 | −1.526 | −1.474 | −1.429 | −1.362 | −0.690 | −0.569 | −0.517 |
| (0, 0.286, 0.071) | −1.109 | −1.036 | −1.011 | −0.858 | −0.755 | −0.142 | −0.126 | −0.088 |
| (0.179, 0.393, 0.071) | −0.257 | −0.143 | 0.002 | 0.031 | 0.100 | 1.589 | 1.682 | 1.956 |
| (0.286, 0, 0.107) | −1.130 | −1.036 | −0.984 | −0.889 | −0.764 | −0.191 | −0.135 | 0.002 |
| (0.464, 0, 0.107) | 0.112 | 0.189 | 0.361 | 0.698 | 0.931 | 2.028 | 2.151 | 2.181 |
| (−0.464, 0, 0.107) | 0.111 | 0.193 | 0.359 | 0.736 | 0.900 | 2.028 | 2.161 | 2.181 |
| (0.286, 0.214, 0.107) | −0.433 | −0.256 | −0.078 | −0.002 | 0.140 | 1.466 | 1.693 | 2.044 |
| (0, 0.286, 0.107) | −1.106 | −1.036 | −1.015 | −0.851 | −0.762 | −0.147 | −0.129 | −0.080 |
| (0, 0.464, 0.107) | 0.109 | 0.185 | 0.371 | 0.668 | 0.907 | 2.028 | 2.122 | 2.181 |
| (−0.393, 0.464, 0.107) | −0.147 | −0.002 | 0.167 | 0.235 | 0.323 | 1.789 | 1.803 | 1.885 |
| (0.143, 0, 0.143) | −2.024 | −1.948 | −1.942 | −1.717 | −1.708 | −1.225 | −0.920 | −0.802 |
| (0.464, 0, 0.143) | 0.112 | 0.188 | 0.362 | 0.690 | 0.933 | 2.028 | 2.147 | 2.181 |
| (−0.464, 0, 0.143) | 0.111 | 0.193 | 0.360 | 0.736 | 0.895 | 2.028 | 2.159 | 2.181 |
| (0.036, 0.036, 0.143) | −1.845 | −1.806 | −1.632 | −1.523 | −1.501 | −0.933 | −0.912 | −0.888 |

For the density VASP printed:

```
       N       E                     dE             d eps       ncg     rms          rms(c)
DAV:   1    -0.162105118537E+04   -0.16211E+04   -0.30001E+03124140   0.258E+02    0.265E+02
DAV:   2    -0.156524650029E+04    0.55805E+02   -0.20326E+04119430   0.191E+02    0.361E+02
DAV:   3    -0.714768941206E+03    0.85048E+03   -0.64749E+03101955   0.423E+02    0.157E+02
DAV:   4    -0.685799332346E+03    0.28970E+02   -0.15054E+03107190   0.162E+02    0.102E+02
DAV:   5    -0.674030283617E+03    0.11769E+02   -0.24617E+02111990   0.743E+01    0.841E+01
DAV:   6    -0.672992524771E+03    0.10378E+01   -0.51624E+01115730   0.252E+01    0.833E+01
DAV:   7    -0.676756941963E+03   -0.37644E+01   -0.69327E+00110460   0.109E+01    0.771E+01
DAV:   8    -0.679452556317E+03   -0.26956E+01   -0.44028E+00116765   0.104E+01    0.656E+01
DAV:   9    -0.677287264303E+03    0.21653E+01   -0.19221E+01115865   0.161E+01    0.322E+01
DAV:  10    -0.674228432577E+03    0.30588E+01   -0.13480E+01103860   0.192E+01    0.461E+01
DAV:  11    -0.671290450745E+03    0.29380E+01   -0.65311E+00112800   0.146E+01    0.528E+01
DAV:  12    -0.670936297833E+03    0.35415E+00   -0.78450E-01 97970   0.360E+00    0.479E+01
DAV:  13    -0.670965829023E+03   -0.29531E-01   -0.78782E-02120845   0.135E+00    0.464E+01
DAV:  14    -0.670675332278E+03    0.29050E+00   -0.63295E-01115690   0.535E+00    0.492E+01
DAV:  15    -0.669913929656E+03    0.76140E+00   -0.21760E+00109510   0.889E+00    0.407E+01
DAV:  16    -0.670612916386E+03   -0.69899E+00   -0.36985E+00112680   0.127E+01    0.398E+01
DAV:  17    -0.669558903218E+03    0.10540E+01   -0.35969E+00109705   0.111E+01    0.211E+01
DAV:  18    -0.669818816702E+03   -0.25991E+00   -0.24904E+00116740   0.908E+00    0.207E+01
DAV:  19    -0.669513818044E+03    0.30500E+00   -0.11397E+00109400   0.384E+00    0.181E+01
DAV:  20    -0.669767402790E+03   -0.25358E+00   -0.36853E-01115470   0.263E+00    0.193E+01
DAV:  21    -0.669747311296E+03    0.20091E-01   -0.10485E-01113480   0.192E+00    0.171E+01
DAV:  22    -0.669546543376E+03    0.20077E+00   -0.22819E-01112215   0.263E+00    0.123E+01
DAV:  23    -0.669410704343E+03    0.13584E+00   -0.31885E-01113475   0.325E+00    0.501E+00
DAV:  24    -0.669403680364E+03    0.70240E-02   -0.53346E-02109235   0.132E+00    0.448E+00
DAV:  25    -0.669419564889E+03   -0.15885E-01   -0.44547E-02111410   0.126E+00    0.531E+00
DAV:  26    -0.669409220352E+03    0.10345E-01   -0.51758E-03101090   0.339E-01    0.522E+00
DAV:  27    -0.669398246045E+03    0.10974E-01   -0.33744E-03 88310   0.230E-01    0.464E+00
DAV:  28    -0.669386408872E+03    0.11837E-01   -0.30777E-02108650   0.993E-01    0.230E+00
DAV:  29    -0.669355499901E+03    0.30909E-01   -0.64198E-02119765   0.112E+00    0.134E+00
DAV:  30    -0.669356982341E+03   -0.14824E-02   -0.10012E-02109470   0.621E-01    0.118E+00
DAV:  31    -0.669358837761E+03   -0.18554E-02   -0.26351E-03 97510   0.300E-01    0.138E+00
DAV:  32    -0.669354787926E+03    0.40498E-02   -0.29321E-03 83750   0.244E-01    0.105E+00
DAV:  33    -0.669352493754E+03    0.22942E-02   -0.44031E-03114180   0.325E-01    0.444E-01
DAV:  34    -0.669352344570E+03    0.14918E-03   -0.94482E-04 88960   0.165E-01    0.391E-01
DAV:  35    -0.669351774993E+03    0.56958E-03   -0.91903E-04 55300   0.170E-01    0.254E-01
DAV:  36    -0.669351639048E+03    0.13595E-03   -0.62942E-04 79080   0.138E-01    0.144E-01
DAV:  37    -0.669351533579E+03    0.10547E-03   -0.21221E-04 42820   0.850E-02    0.106E-01
DAV:  38    -0.669351545037E+03   -0.11458E-04   -0.51551E-05 41480   0.563E-02    0.892E-02
DAV:  39    -0.669351537806E+03    0.72310E-05   -0.14474E-04 40940   0.786E-02    0.107E-01
DAV:  40    -0.669351523116E+03    0.14691E-04   -0.71230E-05 42120   0.455E-02    0.517E-02
DAV:  41    -0.669351528934E+03   -0.58189E-05   -0.39525E-05 38895   0.495E-02    0.384E-02
DAV:  42    -0.669351529171E+03   -0.23636E-06   -0.19696E-05 38495   0.286E-02
   1 F= -.66935153E+03 E0= -.66930990E+03  d E =-.832583E-01
```

### The Fermi surface

Counting the electrons on the fine mesh at 300 K puts the Fermi level −11 meV from VASP's. The sheets are:

| Band | Share of the zone filled | States per eV and cell | Speed (10⁶ m/s) | Width (eV) |
| --- | --- | --- | --- | --- |
| 124 | 0.993 | 0.231 | 0.28 | 2.29 |
| 125 | 0.985 | 0.402 | 0.23 | 2.26 |
| 126 | 0.969 | 0.644 | 0.21 | 2.24 |
| 127 | 0.952 | 0.613 | 0.28 | 2.21 |
| 128 | 0.889 | 1.23 | 0.23 | 2.24 |
| 129 | 0.796 | 1.70 | 0.25 | 2.34 |
| 130 | 0.730 | 2.92 | 0.20 | 2.70 |
| 131 | 0.587 | 1.69 | 0.30 | 2.83 |
| 132 | 0.500 | 0.759 | 0.45 | 2.90 |
| 133 | 0.469 | 0.776 | 0.43 | 3.00 |
| 134 | 0.418 | 0.528 | 0.55 | 3.11 |
| 135 | 0.391 | 0.498 | 0.57 | 3.34 |
| 136 | 0.354 | 0.389 | 0.70 | 3.48 |
| 137 | 0.321 | 0.274 | 0.93 | 3.43 |
| 138 | 0.296 | 0.341 | 0.71 | 3.38 |
| 139 | 0.277 | 0.370 | 0.65 | 3.40 |
| 140 | 0.255 | 0.306 | 0.75 | 3.24 |
| 141 | 0.244 | 0.308 | 0.73 | 3.16 |
| 142 | 0.221 | 0.381 | 0.60 | 3.04 |
| 143 | 0.199 | 0.490 | 0.55 | 3.12 |
| 144 | 0.110 | 0.905 | 0.30 | 2.94 |
| 145 | 0.042 | 1.48 | 0.21 | 5.84 |
| 146 | 0.002 | 0.142 | 0.20 | 5.67 |

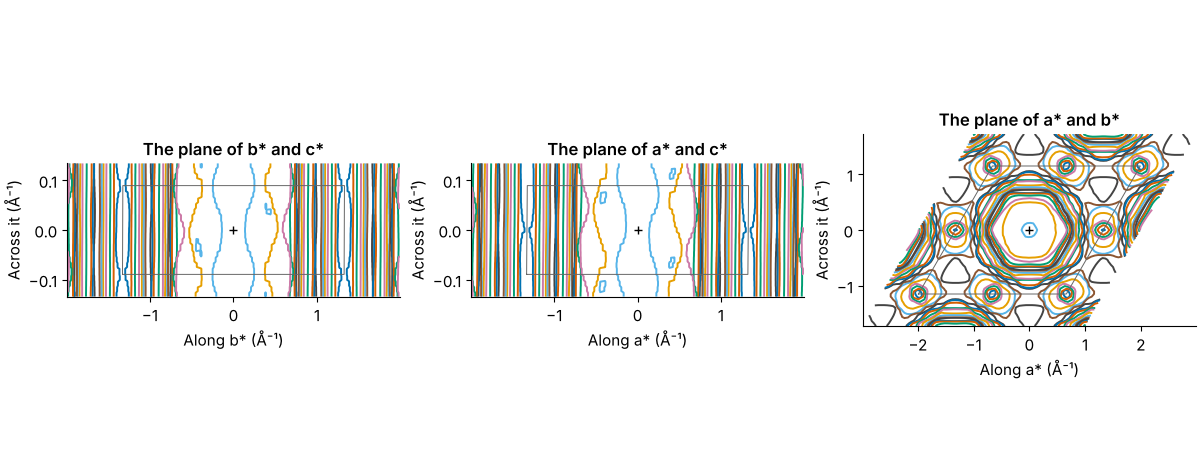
The Fermi surface of Os5Pd3 (S1), cut by three planes through Γ, which the cross marks. The grey outline is one cell of the reciprocal lattice, whose a*, b* and c* lie along the Cartesian directions (−0.87, −0.50, 0.04), (0.00, −1.00, 0.02) and (0.00, 0.00, 1.00). A long, thin plane is stretched, so its two axes have different scales. Colours tell neighbouring bands apart, and repeat.

### Conduction

With one time τ between collisions, σ/τ = e² ∑ vv (−∂f/∂E) over a unit volume. At 300 K, in 10¹⁹ S/(m s), it is:

```
   87.800     0.000     0.000
    0.000    87.800     0.000
    0.000     0.000    15.296
```

Each principal value gives a plasma energy ħ√(σ/τε₀). With one free path λ instead, σ/λ is the same sum with each term over its speed. In 10¹⁴ S/m² it is:

```
   18.147     0.000     0.000
    0.000    18.148     0.000
    0.000     0.000     3.706
```

23 bands cross the Fermi level, with 1.1 states per eV and atom and a root mean square speed of 0.39×10⁶ m/s. The unscreened plasma energies along the principal axes are 2.7, 6.6 and 6.6 eV. The product of the resistivity and the free path is 7.5×10⁻¹⁶ Ω m², the inverse of the mean σ/λ, which is for grains side by side.

| T (K) | Fermi level (meV) | States per eV and atom | σ/τ (S/(m s)) | σ/τ on the coarser mesh | S (μV/K) | S on the coarser mesh |
| --- | --- | --- | --- | --- | --- | --- |
| 300 | −11 | 1.09 | 6.36×10²⁰ | 6.14×10²⁰ | −2.5 | −2.3 |
| 600 | −8 | 1.04 | 6.46×10²⁰ | 6.21×10²⁰ | −7.7 | −6.3 |
| 900 | −3 | 0.999 | 6.56×10²⁰ | 6.29×10²⁰ | −11.9 | −10.0 |

### Limits

Two bands touch within 0.1 eV of the Fermi level. The Fourier series rounds that crossing, which tends to make the density of states too high and the speeds too low. Spin–orbit coupling, which is strong on Os, may split bands and reshape the sheets. A mesh twice as coarse, on the same density, changes the mean σ/τ by 4%, and a Fourier series smooths the places where bands cross. Spin–orbit coupling is left out. The time between collisions wasn't calculated, since that needs the coupling to phonons, so no resistivity is predicted. One time for all carriers often gives a metal's Seebeck coefficient the wrong sign.

Further known sources of error: the mesh of k-points or wave vectors.
